# Powder patterns and thermal motion: Mg5Sb4S2O9, polymorph S1

DFT here is VASP in r²SCAN+rVV10.

The nominal charges in Mg5Sb4S2O9 are Mg +2, Sb +3, S -2 and O -2.

The phonons here are calculated in the learned interatomic potential that was used for the structure search.

A powder pattern is how a laboratory would recognise the phase. The lines' places follow from the cell by Bragg's law, λ = 2d sin θ, and their strengths from the structure factor F = Σ f·exp(−2π² g·U·g)·exp(2πi g·r), summed over the atoms. Here g is the reciprocal vector of length 1/d, r an atom's place, U its tensor of mean square displacements, and f its scattering strength. For X-rays f starts at the atomic number and falls with sin θ/λ, and for neutrons it's a fixed length, which doesn't grow with the atomic number. Both come from standard tables for neutral, natural atoms. The wavelength is set to λ = 1.5406 Å (copper Kα₁) throughout.

Polymorph S1's values are those of ordering S1 (P-1, 40 atoms) alone. It stands for 100% of the weight at 300 K, which is its own and that of any other orderings that weren't calculated and are assigned to it. It is periodic, so disorder among the sites isn't included.

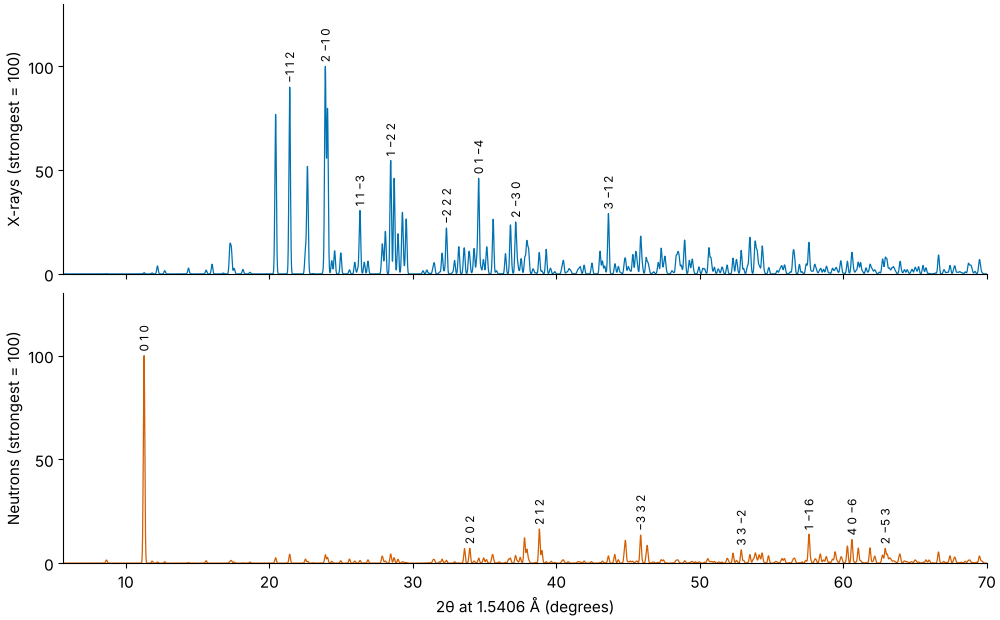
The calculated powder pattern of S1, for X-rays (top) and neutrons (bottom). Lines are given a full width of 0.12°, and some strong peaks are labelled, in the conventional cell of S1, by the reflection that adds the most at their top.

## Polymorph S1

DFT's static cell, in P-1, has a = 7.973, b = 8.091 and c = 10.856 Å, with α = 98.3°, β = 106.7° and γ = 100.0°. The thermal strain comes from the learned potential's phonons in twelve strained cells. To first order it is the elastic compliance times Σ E·γ/V, where E is a mode's energy with its zero-point part, γ its Grüneisen tensor and V the volume. At 300 K that gives 0.55%, 0.66% and 0.43% along a, b and c. The cell then has a = 8.017, b = 8.144 and c = 10.902 Å, with α = 98.4°, β = 106.8° and γ = 100.1°, which is 1.6% larger in volume. The fractional coordinates are left as DFT's.

### Thermal motion

An atom of mass m has U = Σ E·e·e*/(m·ω²), averaged over the mesh's wave vectors and summed over the branches, where E is a mode's energy with its zero-point part and e the atom's part of its eigenvector. These come from the learned potential's harmonic phonons, on a mesh of 8×8×6. A finite mesh misses a little of the longest waves' motion. At 300 K the distinct sites have the following, in Å², with B = 8π²U for the mean.

| Element and Wyckoff letter | x | y | z | Least U | Middle | Greatest | Mean U | B |
| --- | --- | --- | --- | --- | --- | --- | --- | --- |
| O i | 0.0472 | 0.6096 | 0.8418 | 0.0069 | 0.0085 | 0.0126 | 0.0093 | 0.74 |
| O i | 0.8778 | 0.6404 | 0.5962 | 0.0074 | 0.0083 | 0.0171 | 0.0109 | 0.86 |
| O i | 0.4503 | 0.6358 | 0.9395 | 0.0073 | 0.0088 | 0.0193 | 0.0118 | 0.93 |
| O i | 0.2253 | 0.6064 | 0.6581 | 0.0062 | 0.0079 | 0.0124 | 0.0088 | 0.70 |
| O i | 0.6530 | 0.6425 | 0.7805 | 0.0069 | 0.0077 | 0.0195 | 0.0114 | 0.90 |
| O i | 0.7876 | 0.3394 | 0.8508 | 0.0067 | 0.0078 | 0.0099 | 0.0082 | 0.64 |
| O i | 0.3727 | 0.3076 | 0.7591 | 0.0071 | 0.0087 | 0.0171 | 0.0110 | 0.87 |
| O i | 0.1888 | 0.3693 | 0.9644 | 0.0066 | 0.0071 | 0.0141 | 0.0093 | 0.73 |
| O i | 0.5321 | 0.3753 | 0.5681 | 0.0070 | 0.0083 | 0.0098 | 0.0084 | 0.66 |
| Mg c | 0.0000 | 0.5000 | 0.0000 | 0.0057 | 0.0065 | 0.0124 | 0.0082 | 0.65 |
| Mg i | 0.7870 | 0.4856 | 0.7081 | 0.0062 | 0.0070 | 0.0112 | 0.0082 | 0.64 |
| Mg i | 0.4548 | 0.6150 | 0.6136 | 0.0064 | 0.0073 | 0.0160 | 0.0099 | 0.78 |
| Mg i | 0.2213 | 0.4598 | 0.8044 | 0.0060 | 0.0073 | 0.0131 | 0.0088 | 0.69 |
| Mg i | 0.5931 | 0.4228 | 0.9008 | 0.0063 | 0.0081 | 0.0154 | 0.0100 | 0.79 |
| Mg g | 0.0000 | 0.5000 | 0.5000 | 0.0071 | 0.0076 | 0.0239 | 0.0129 | 1.02 |
| S i | 0.9310 | 0.2308 | 0.6164 | 0.0086 | 0.0121 | 0.0156 | 0.0121 | 0.96 |
| S i | 0.5299 | 0.9720 | 0.6760 | 0.0081 | 0.0114 | 0.0199 | 0.0131 | 1.04 |
| Sb i | 0.6748 | 0.7871 | 0.9475 | 0.0070 | 0.0079 | 0.0085 | 0.0078 | 0.62 |
| Sb i | 0.3458 | 0.1861 | 0.5843 | 0.0066 | 0.0083 | 0.0101 | 0.0083 | 0.66 |
| Sb i | 0.8450 | 0.1224 | 0.7886 | 0.0070 | 0.0094 | 0.0121 | 0.0095 | 0.75 |
| Sb i | 0.1020 | 0.7724 | 0.7338 | 0.0080 | 0.0088 | 0.0136 | 0.0101 | 0.80 |

| T (K) | Mean U of O | Mean U of Mg | Mean U of S | Mean U of Sb |
| --- | --- | --- | --- | --- |
| 0 | 0.0033 | 0.0029 | 0.0032 | 0.0014 |
| 100 | 0.0047 | 0.0043 | 0.0052 | 0.0033 |
| 200 | 0.0072 | 0.0067 | 0.0087 | 0.0061 |
| 300 | 0.0099 | 0.0095 | 0.0126 | 0.0090 |
| 400 | 0.0128 | 0.0123 | 0.0166 | 0.0119 |
| 600 | 0.0187 | 0.0181 | 0.0246 | 0.0177 |
| 900 | 0.0276 | 0.0270 | 0.0368 | 0.0266 |

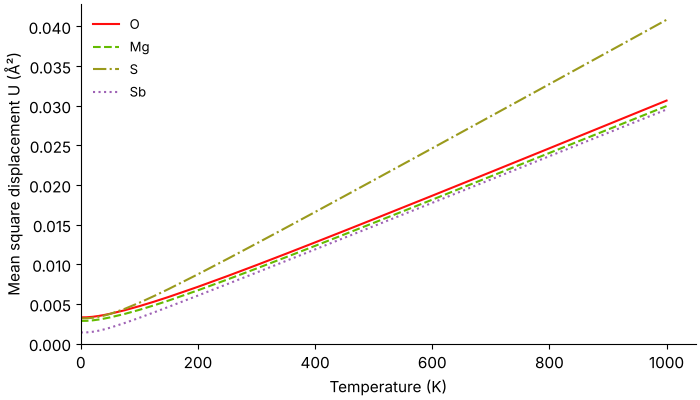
The harmonic mean square displacement along one direction in S1, averaged over directions and over each element's atoms. What remains at 0 K is zero-point motion.

### The strongest X-ray line, worked through

For 2 −1 0, d = 3.7197 Å, so 2θ = 23.90° and sin θ/λ = 0.1344 per Å. Each element's sum is over its atoms in the calculated cell of 40, and holds their phases and thermal factors.

| Element | f (electrons) | Sum, real part | Imaginary part |
| --- | --- | --- | --- |
| O | 6.73 | −0.997 | 0.000 |
| Mg | 9.77 | 1.292 | 0.000 |
| S | 13.08 | 0.344 | 0.000 |
| Sb | 45.06 | −7.392 | 0.000 |

Adding f times each sum gives |F| = 322.6 electrons. The line's strength is |F|² times the number of equivalent reflections, 2, times the Lorentz and polarisation factor (1 + cos²2θ)/(sin²θ·cos θ) = 43.8. Neutrons have the same form without the factor 1 + cos²2θ.

### Lines

From 2θ = 3.1° to 70°, 289 distinct reflections reach 1% of the strongest for X-rays or for neutrons. These are the 150 strongest. Reflections that overlap are listed apart.

| h k l | d (Å) | 2θ (°) | Equivalents | X-ray F (electrons) | X-ray strength (strongest = 100) | Neutron F (fm) | Neutron strength (strongest = 100) |
| --- | --- | --- | --- | --- | --- | --- | --- |
| 0 1 0 | 7.8434 | 11.27 | 2 | 11.9 | 0.6 | 93.0 | 100.0 |
| 1 0 −1 | 7.2457 | 12.21 | 2 | 31.9 | 3.9 | 7.4 | 0.5 |
| 1 −1 0 | 6.1600 | 14.37 | 2 | 32.2 | 2.9 | 6.4 | 0.3 |
| −1 1 1 | 5.5315 | 16.01 | 2 | 46.4 | 4.7 | 0.0 | 0.0 |
| 1 1 −1 | 5.1351 | 17.25 | 2 | 83.1 | 13.0 | 12.1 | 0.7 |
| 0 0 2 | 5.1049 | 17.36 | 2 | 77.7 | 11.3 | 15.6 | 1.2 |
| 1 1 −2 | 4.3416 | 20.44 | 2 | 241.6 | 77.7 | 26.9 | 2.6 |
| −1 1 2 | 4.1452 | 21.42 | 2 | 274.5 | 91.0 | 36.2 | 4.3 |
| 0 2 −1 | 3.9458 | 22.52 | 2 | 91.6 | 9.1 | 21.5 | 1.4 |
| 0 1 2 | 3.9219 | 22.65 | 2 | 116.8 | 14.7 | 0.7 | 0.0 |
| 0 2 0 | 3.9217 | 22.66 | 2 | 176.7 | 33.5 | 6.0 | 0.1 |
| 1 1 1 | 3.9157 | 22.69 | 2 | 67.5 | 4.9 | 15.7 | 0.7 |
| 2 −1 0 | 3.7197 | 23.90 | 2 | 322.6 | 100.0 | 39.0 | 4.0 |
| 1 0 2 | 3.6962 | 24.06 | 2 | 289.8 | 79.6 | 32.2 | 2.7 |
| 1 −2 1 | 3.6522 | 24.35 | 2 | 83.7 | 6.5 | 18.1 | 0.8 |
| 2 0 −2 | 3.6229 | 24.55 | 2 | 111.5 | 11.3 | 2.5 | 0.0 |
| −1 2 1 | 3.5617 | 24.98 | 2 | 94.5 | 7.8 | 19.6 | 0.9 |
| 0 2 1 | 3.4300 | 25.96 | 2 | 83.8 | 5.7 | 20.9 | 1.0 |
| 1 1 −3 | 3.3831 | 26.32 | 2 | 186.5 | 27.3 | 24.0 | 1.3 |
| 1 2 −1 | 3.3462 | 26.62 | 2 | 86.2 | 5.7 | 7.8 | 0.1 |
| 2 1 −1 | 3.3148 | 26.88 | 2 | 91.0 | 6.2 | 27.5 | 1.6 |
| 2 1 −2 | 3.1995 | 27.86 | 2 | 132.8 | 12.3 | 38.6 | 2.9 |
| 2 0 1 | 3.1919 | 27.93 | 2 | 84.4 | 4.9 | 22.1 | 1.0 |
| 1 2 −2 | 3.1743 | 28.09 | 2 | 173.9 | 20.7 | 23.0 | 1.0 |
| 1 −2 2 | 3.1338 | 28.46 | 2 | 288.4 | 55.3 | 48.3 | 4.4 |
| 2 1 0 | 3.1080 | 28.70 | 2 | 267.0 | 46.5 | 37.2 | 2.6 |
| 2 −2 0 | 3.0800 | 28.97 | 2 | 174.9 | 19.6 | 31.6 | 1.8 |
| 2 0 −3 | 3.0536 | 29.22 | 2 | 77.6 | 3.8 | 7.6 | 0.1 |
| 1 1 2 | 3.0478 | 29.28 | 2 | 210.6 | 27.7 | 18.6 | 0.6 |
| −1 2 2 | 3.0215 | 29.54 | 2 | 208.7 | 26.7 | 14.1 | 0.3 |
| 0 2 2 | 2.8379 | 31.50 | 2 | 96.5 | 5.0 | 31.0 | 1.5 |
| 1 2 −3 | 2.7911 | 32.04 | 2 | 140.1 | 10.1 | 35.8 | 1.9 |
| −2 2 2 | 2.7657 | 32.34 | 2 | 210.4 | 22.4 | 30.3 | 1.4 |
| 2 1 1 | 2.7194 | 32.91 | 2 | 116.0 | 6.5 | 21.6 | 0.7 |
| 1 0 −4 | 2.6961 | 33.20 | 2 | 166.8 | 13.3 | 8.5 | 0.1 |
| 0 3 −1 | 2.6697 | 33.54 | 2 | 98.8 | 4.6 | 9.6 | 0.1 |
| 1 −3 0 | 2.6653 | 33.60 | 2 | 145.6 | 9.9 | 53.7 | 4.0 |
| 1 1 −4 | 2.6643 | 33.61 | 2 | 4.7 | 0.0 | 46.4 | 3.0 |
| 1 −3 1 | 2.6422 | 33.90 | 2 | 126.7 | 7.3 | 6.6 | 0.1 |
| 2 0 2 | 2.6366 | 33.97 | 2 | 107.5 | 5.2 | 69.5 | 6.6 |
| 0 3 0 | 2.6145 | 34.27 | 2 | 166.0 | 12.3 | 27.4 | 1.0 |
| 1 −2 3 | 2.6006 | 34.46 | 2 | 125.4 | 6.9 | 12.2 | 0.2 |
| 3 0 −2 | 2.5921 | 34.58 | 2 | 208.6 | 19.0 | 8.5 | 0.1 |
| 0 1 −4 | 2.5908 | 34.59 | 2 | 252.7 | 27.9 | 42.3 | 2.4 |
| 2 2 −1 | 2.5802 | 34.74 | 2 | 84.2 | 3.1 | 10.4 | 0.1 |
| 2 2 −2 | 2.5676 | 34.92 | 2 | 123.3 | 6.5 | 34.4 | 1.5 |
| 0 3 −2 | 2.5523 | 35.13 | 2 | 140.8 | 8.4 | 36.6 | 1.7 |
| 3 −1 0 | 2.5481 | 35.19 | 2 | 114.7 | 5.5 | 3.6 | 0.0 |
| 2 −2 2 | 2.5250 | 35.52 | 2 | 30.9 | 0.4 | 48.3 | 2.9 |
| 2 0 −4 | 2.5199 | 35.60 | 2 | 252.1 | 26.1 | 42.9 | 2.3 |
| 1 −3 2 | 2.4626 | 36.46 | 2 | 159.5 | 9.9 | 17.2 | 0.4 |
| 2 2 0 | 2.4404 | 36.80 | 2 | 245.3 | 22.9 | 44.8 | 2.4 |
| 2 1 −4 | 2.4355 | 36.88 | 2 | 86.3 | 2.8 | 4.9 | 0.0 |
| 2 −3 0 | 2.4178 | 37.16 | 2 | 223.2 | 18.6 | 56.1 | 3.6 |
| 3 0 −3 | 2.4152 | 37.20 | 2 | 106.3 | 4.2 | 4.9 | 0.0 |
| 0 3 1 | 2.4150 | 37.20 | 2 | 107.2 | 4.3 | 2.2 | 0.0 |
| 2 2 −3 | 2.4087 | 37.30 | 2 | 110.9 | 4.6 | 13.4 | 0.2 |
| 1 2 2 | 2.3931 | 37.55 | 2 | 139.6 | 7.1 | 16.5 | 0.3 |
| 1 2 −4 | 2.3791 | 37.78 | 2 | 66.3 | 1.6 | 102.4 | 11.7 |
| 0 2 −4 | 2.3771 | 37.82 | 2 | 133.7 | 6.4 | 21.7 | 0.5 |
| 1 3 −2 | 2.3706 | 37.92 | 2 | 91.2 | 3.0 | 18.8 | 0.4 |
| 3 1 −2 | 2.3693 | 37.95 | 2 | 181.4 | 11.7 | 73.1 | 5.9 |
| −2 1 4 | 2.3644 | 38.03 | 2 | 115.1 | 4.7 | 32.2 | 1.1 |
| 3 −2 0 | 2.3613 | 38.08 | 2 | 128.1 | 5.8 | 12.6 | 0.2 |
| 0 3 −3 | 2.3193 | 38.80 | 2 | 107.1 | 3.9 | 9.7 | 0.1 |
| 2 1 2 | 2.3180 | 38.82 | 2 | 141.3 | 6.8 | 123.7 | 16.3 |
| −3 2 2 | 2.3079 | 39.00 | 2 | 59.5 | 1.2 | 74.3 | 5.8 |
| 0 1 4 | 2.2910 | 39.29 | 2 | 190.6 | 12.0 | 25.7 | 0.7 |
| 3 1 0 | 2.2311 | 40.40 | 2 | 99.2 | 3.1 | 32.5 | 1.0 |
| 1 3 −3 | 2.2256 | 40.50 | 2 | 141.5 | 6.2 | 38.2 | 1.4 |
| 0 3 2 | 2.1525 | 41.94 | 2 | 121.3 | 4.2 | 33.3 | 1.0 |
| 1 3 1 | 2.1259 | 42.49 | 2 | 131.9 | 4.8 | 12.6 | 0.1 |
| −3 1 4 | 2.0998 | 43.04 | 2 | 166.8 | 7.5 | 14.5 | 0.2 |
| 2 0 −5 | 2.0993 | 43.05 | 2 | 115.7 | 3.6 | 9.0 | 0.1 |
| −1 2 4 | 2.0919 | 43.21 | 2 | 153.2 | 6.3 | 33.4 | 1.0 |
| 0 1 −5 | 2.0846 | 43.37 | 2 | 120.1 | 3.8 | 12.9 | 0.1 |
| 3 −1 2 | 2.0728 | 43.63 | 2 | 296.9 | 23.0 | 43.6 | 1.6 |
| −2 2 4 | 2.0726 | 43.64 | 2 | 147.6 | 5.7 | 43.5 | 1.6 |
| 0 3 −4 | 2.0521 | 44.10 | 2 | 121.6 | 3.8 | 36.7 | 1.1 |
| 0 0 5 | 2.0420 | 44.33 | 2 | 120.0 | 3.6 | 44.0 | 1.6 |
| 1 2 −5 | 2.0237 | 44.75 | 2 | 130.0 | 4.2 | 71.5 | 4.2 |
| 1 3 −4 | 2.0203 | 44.83 | 2 | 156.5 | 6.0 | 106.1 | 9.3 |
| 3 2 −1 | 2.0124 | 45.01 | 2 | 106.4 | 2.8 | 1.9 | 0.0 |
| 3 0 2 | 1.9987 | 45.34 | 2 | 176.8 | 7.5 | 27.5 | 0.6 |
| 3 2 −3 | 1.9914 | 45.51 | 2 | 153.6 | 5.6 | 16.2 | 0.2 |
| −4 1 2 | 1.9893 | 45.56 | 2 | 158.6 | 6.0 | 20.8 | 0.3 |
| −3 3 2 | 1.9765 | 45.87 | 2 | 257.5 | 15.5 | 129.9 | 13.4 |
| 0 2 4 | 1.9610 | 46.26 | 2 | 180.6 | 7.5 | 22.4 | 0.4 |
| 2 2 2 | 1.9578 | 46.34 | 2 | 61.3 | 0.9 | 97.5 | 7.4 |
| 2 −3 3 | 1.9559 | 46.39 | 2 | 140.2 | 4.5 | 21.5 | 0.4 |
| 2 −4 0 | 1.9273 | 47.12 | 2 | 147.5 | 4.8 | 1.5 | 0.0 |
| 2 2 −5 | 1.9201 | 47.30 | 2 | 206.2 | 9.2 | 37.3 | 1.0 |
| 4 0 −3 | 1.9194 | 47.32 | 2 | 123.9 | 3.3 | 29.1 | 0.6 |
| 1 3 2 | 1.9101 | 47.57 | 2 | 175.6 | 6.6 | 5.8 | 0.0 |
| −2 4 1 | 1.8809 | 48.35 | 2 | 170.4 | 6.0 | 19.1 | 0.3 |
| 3 2 −4 | 1.8779 | 48.43 | 2 | 130.4 | 3.5 | 31.9 | 0.7 |
| 0 4 −3 | 1.8761 | 48.48 | 2 | 181.9 | 6.8 | 36.6 | 1.0 |
| 2 −2 4 | 1.8731 | 48.57 | 2 | 179.1 | 6.6 | 15.4 | 0.2 |
| 4 0 0 | 1.8680 | 48.71 | 2 | 142.5 | 4.1 | 2.4 | 0.0 |
| 4 −2 0 | 1.8598 | 48.93 | 2 | 222.3 | 9.9 | 32.3 | 0.7 |
| 1 4 −1 | 1.8582 | 48.98 | 2 | 157.4 | 5.0 | 24.7 | 0.4 |
| 2 0 4 | 1.8481 | 49.27 | 2 | 177.7 | 6.3 | 18.0 | 0.2 |
| 3 −3 2 | 1.8407 | 49.48 | 2 | 181.0 | 6.4 | 32.0 | 0.7 |
| 1 4 −3 | 1.8022 | 50.61 | 2 | 150.8 | 4.2 | 7.8 | 0.0 |
| 0 3 −5 | 1.8012 | 50.64 | 2 | 214.7 | 8.6 | 26.3 | 0.5 |
| −1 4 2 | 1.7968 | 50.77 | 2 | 144.9 | 3.9 | 6.6 | 0.0 |
| 1 0 −6 | 1.7888 | 51.01 | 2 | 134.0 | 3.3 | 33.8 | 0.8 |
| −1 3 4 | 1.7602 | 51.90 | 2 | 153.1 | 4.1 | 53.0 | 1.8 |
| 3 −4 0 | 1.7473 | 52.32 | 2 | 178.3 | 5.5 | 80.9 | 4.2 |
| 4 1 0 | 1.7301 | 52.88 | 2 | 196.2 | 6.5 | 68.7 | 3.0 |
| 3 3 −2 | 1.7296 | 52.89 | 2 | 167.9 | 4.8 | 75.4 | 3.6 |
| 4 −3 0 | 1.7172 | 53.31 | 2 | 131.3 | 2.9 | 18.0 | 0.2 |
| −4 3 2 | 1.7125 | 53.46 | 2 | 198.5 | 6.5 | 23.9 | 0.3 |
| 3 3 −3 | 1.7117 | 53.49 | 2 | 228.6 | 8.6 | 76.3 | 3.6 |
| 3 −4 1 | 1.7107 | 53.53 | 2 | 150.8 | 3.7 | 22.1 | 0.3 |
| 0 0 6 | 1.7016 | 53.83 | 2 | 148.9 | 3.6 | 27.4 | 0.5 |
| 2 1 4 | 1.7014 | 53.84 | 2 | 209.1 | 7.1 | 50.8 | 1.6 |
| 1 3 3 | 1.6998 | 53.89 | 2 | 137.3 | 3.0 | 37.7 | 0.9 |
| 3 3 −1 | 1.6989 | 53.92 | 2 | 148.4 | 3.6 | 46.7 | 1.3 |
| −2 1 6 | 1.6969 | 54.00 | 2 | 233.5 | 8.8 | 37.1 | 0.8 |
| −4 2 4 | 1.6932 | 54.12 | 2 | 109.5 | 1.9 | 69.2 | 2.9 |
| −3 3 4 | 1.6867 | 54.35 | 2 | 277.1 | 12.2 | 85.0 | 4.3 |
| 2 3 2 | 1.6481 | 55.73 | 2 | 136.7 | 2.8 | 59.0 | 2.0 |
| −1 4 3 | 1.6439 | 55.88 | 2 | 139.8 | 2.9 | 58.2 | 1.9 |
| 1 −5 1 | 1.6280 | 56.48 | 2 | 172.3 | 4.3 | 44.4 | 1.1 |
| 2 −2 5 | 1.6267 | 56.53 | 2 | 168.3 | 4.1 | 26.4 | 0.4 |
| 4 1 −5 | 1.6248 | 56.60 | 2 | 170.6 | 4.2 | 35.8 | 0.7 |
| 3 2 2 | 1.6159 | 56.94 | 2 | 180.3 | 4.6 | 19.0 | 0.2 |
| 4 2 −4 | 1.5998 | 57.57 | 2 | 175.7 | 4.3 | 68.4 | 2.6 |
| 1 −1 6 | 1.5986 | 57.61 | 2 | 294.8 | 12.1 | 148.4 | 12.0 |
| 0 4 −5 | 1.5890 | 58.00 | 2 | 172.0 | 4.0 | 46.3 | 1.2 |
| 1 −2 6 | 1.5790 | 58.40 | 2 | 60.0 | 0.5 | 78.0 | 3.3 |
| 0 5 0 | 1.5687 | 58.82 | 2 | 143.2 | 2.7 | 48.9 | 1.3 |
| 1 −5 3 | 1.5448 | 59.82 | 2 | 172.0 | 3.8 | 47.0 | 1.1 |
| 5 −1 0 | 1.5340 | 60.29 | 2 | 188.2 | 4.4 | 125.0 | 8.0 |
| 4 0 −6 | 1.5268 | 60.60 | 2 | 269.0 | 9.0 | 147.8 | 11.0 |
| 5 −2 0 | 1.5168 | 61.04 | 2 | 197.8 | 4.8 | 119.8 | 7.2 |
| 1 2 −7 | 1.5132 | 61.20 | 2 | 212.4 | 5.5 | 47.6 | 1.1 |
| −4 1 6 | 1.4988 | 61.85 | 2 | 149.9 | 2.7 | 110.9 | 6.0 |
| −1 4 4 | 1.4916 | 62.19 | 2 | 113.3 | 1.5 | 79.4 | 3.1 |
| −2 5 2 | 1.4803 | 62.71 | 2 | 181.0 | 3.8 | 60.2 | 1.7 |
| 3 1 −7 | 1.4792 | 62.76 | 2 | 190.3 | 4.2 | 61.2 | 1.8 |
| 2 −5 3 | 1.4759 | 62.92 | 2 | 251.1 | 7.2 | 111.3 | 5.9 |
| −5 2 4 | 1.4735 | 63.04 | 2 | 232.8 | 6.2 | 42.3 | 0.9 |
| 0 2 6 | 1.4545 | 63.96 | 2 | 225.0 | 5.6 | 86.8 | 3.5 |
| −4 2 6 | 1.4231 | 65.54 | 2 | 174.6 | 3.2 | 5.9 | 0.0 |
| −2 3 6 | 1.4025 | 66.63 | 2 | 223.7 | 5.0 | 94.3 | 3.9 |
| 2 5 −2 | 1.4020 | 66.66 | 2 | 198.5 | 4.0 | 50.8 | 1.1 |
| 4 −1 4 | 1.3613 | 68.92 | 2 | 172.4 | 2.8 | 10.4 | 0.0 |
| 4 −4 3 | 1.3519 | 69.47 | 2 | 196.5 | 3.6 | 74.9 | 2.3 |

## Limits

As a test, six supercells were drawn from the harmonic phonons' own distribution of displacements, with zero-point motion. This is the rms force that the harmonic constants miss in them, as a share of the whole, at the first of 100, 300 and 600 K where it passes 40%. The test's supercell is smaller than the phonons', and has harmonic constants of its own. A large share need not shift an element's mean frequency much.

| T (K) | All atoms of S1 | O | Mg | S | Sb |
| --- | --- | --- | --- | --- | --- |
| 600 | 33% | 33% | 40% | 39% | 25% |

Texture, absorption, anomalous scattering and diffuse scattering are left out. Each ordering is periodic, so lines that come only from its order would be weaker, broader or absent in a disordered sample. For Mg in S1 40% of the rms force isn't harmonic at 600 K, so that element's motion is rough from there. No separate long-range electric term is added to the phonons, so the splitting of longitudinal from transverse optical modes is missing at Γ and rough near it.
